# Band edges against the vacuum: TaTi4NbVPS16Cl4, polymorph F1

The nominal charges in TaTi4NbVPS16Cl4 are Ta +5, Ti +4, Nb +5, V +5, P +5, S -2 and Cl -1.

## Set-up

The slabs are cut from F1-1, the ordering of polymorph F1 that stands for the most weight at 300 K, 92%. Some spins start up and the others down, as in the crystal's lowest order. No other order or filling of the orbitals was tried in the slabs. U is 2 eV on V, as calculated for this crystal. The crystal's cell and atoms were relaxed without U, and are kept. The slabs are those of the surface energies, with the same indices.

A crystal's levels have no zero of their own, so a slab ties them to the vacuum. A thin slab's own levels are moved by its faces and by confinement, so the crystal's edges are carried into it instead, by the potential at the cores of the atoms in its middle. The ionisation energy runs from the valence top to the vacuum, and the electron affinity from the conduction bottom. Both depend on the face, through its dipole.

## The crystal

In r²SCAN+rVV10+U on a 2×2×2 mesh, VASP printed the potential at each atom's core, and the levels at the k-points of the two edges:

```
 average (electrostatic) potential at core
       1-132.9776       2-132.9776       3-139.6952       4-139.5189       5-138.7444
       6-139.2053       7-139.7439       8-139.5500       9-138.5497      10-138.6212
      11-139.7122      12-139.5249      13-138.8478      14-138.4905      15-139.7594
      16-139.6009      17-138.5065      18-138.7590      19-139.7122      20-139.5189
      21-138.8478      22-139.2053      23-139.7594      24-139.5500      25-138.5727
      26-138.7590      27-139.6952      28-139.7510      29-138.7444      30-138.7766
      31-139.7439      32-139.8436      33-138.5351      34-138.6212      35-148.6808
      36-148.6181      37-148.4689      38-148.5541      39-148.6808      40-148.5541
      41-148.4689      42-148.6181      43-104.1948      44-104.2424      45-104.3448
      46-104.3864      47-104.1948      48-104.3864      49-104.2424      50-104.3448
      51 -99.5573      52 -99.5384      53-109.5761      54-109.5761      55 -95.4757
      56 -95.4486

 spin component 1
 k-point     4 :       0.5000    0.5000    0.0000
  band No.  band energies     occupation 
    214       5.4749      1.00000
    215       5.8199      1.00000
    216       6.3004      0.99994
    217       6.5036      0.00000
    218       6.5627      0.00000
    219       6.5994      0.00000

 spin component 2
 k-point     3 :       0.0000    0.5000    0.0000
  band No.  band energies     occupation 
    214       5.5067      1.00000
    215       5.7824      1.00000
    216       6.2816      1.00000
    217       6.4600      0.00012
    218       6.6030      0.00000
    219       6.6252      0.00000
```

The highest filled level is 6.300 eV and the lowest empty one 6.460, on the crystal's own zero. The gap on this mesh is 0.160 eV.

## The (2 0 −1) face

The slab has 112 atoms in 2 repeats of the crystal, and as cut is 15.5 Å thick. No thicker one was run in DFT.

This is VASP's electrostatic energy of an electron, averaged over planes, on the slab's own zero. Each pair is a height above the slab's middle in Å and the energy in eV.

```
−14.72 5.702; −14.22 5.703; −13.72 5.703; −13.22 5.704; −12.72 5.705; −12.22 5.706; −11.72 5.708; −11.22 5.709; −10.72 5.710; −10.22 5.708; −9.72 5.693; −9.22 5.609; −8.72 5.183; −8.22 3.156; −7.72 −0.712; −7.22 −0.950; −6.72 −5.587; −6.22 −7.644; −5.72 −7.037; −5.22 −6.319; −4.72 −5.608; −4.22 −9.317; −3.72 −7.616; −3.22 −7.140; −2.72 −6.275; −2.22 −6.299; −1.72 −7.328; −1.22 −2.837; −0.72 −0.916; −0.22 −1.740; 0.28 −1.778; 0.78 −0.471; 1.28 −4.694; 1.78 −7.842; 2.28 −6.487; 2.78 −6.466; 3.28 −5.363; 3.78 −8.945; 4.28 −7.929; 4.78 −6.911; 5.28 −6.416; 5.78 −5.850; 6.28 −7.166; 6.78 −3.387; 7.28 −0.432; 7.78 0.180; 8.28 4.203; 8.78 5.621; 9.28 5.923; 9.78 5.982; 10.28 5.993; 10.78 5.995; 11.28 5.995; 11.78 5.995; 12.28 5.994; 12.78 5.994; 13.28 5.993; 13.78 5.993; 14.28 5.992; 14.78 5.992
```

The vacuum level, read 1.5 Å from the cell's edge, is 5.703 eV below the slab and 5.993 above it. It changes by 0.002 eV over the next 0.7 Å inward.

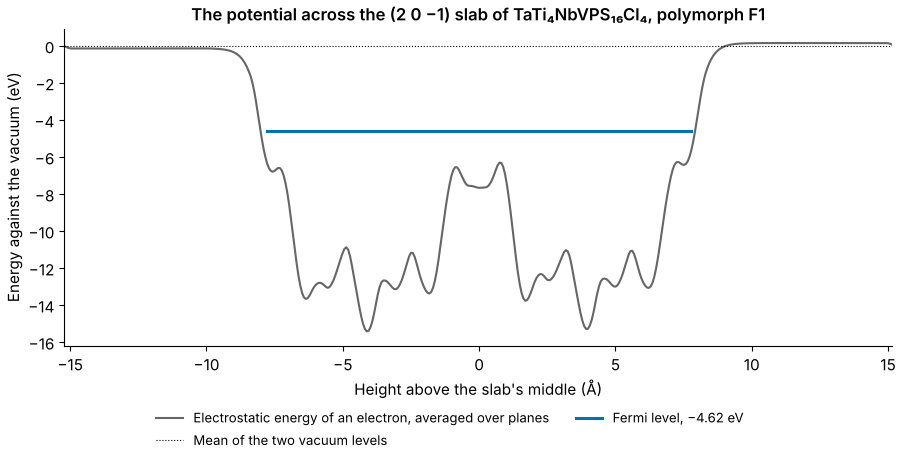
The potential across the (2 0 −1) slab in r²SCAN+rVV10+U, with its Fermi level. The step at the cell's edge is the dipole correction.

```
 E-fermi :   1.2241     XC(G=0):  -5.7661     alpha+bet : -6.2996
```

The slab's Fermi level is 1.224 eV, so its work function is 4.48 and 4.77 eV below and above. The crystal has a gap and this slab has none, so the face's own states hold the Fermi level, and it gives no band edges.

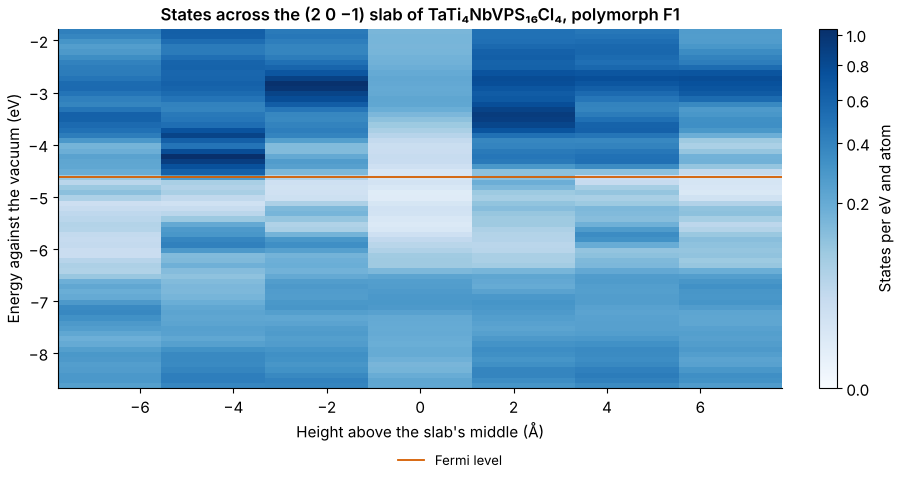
The density of states in slices across the (2 0 −1) slab in r²SCAN+rVV10+U, counting only what lies within the atoms' spheres, with each atom shared between its two nearest slices. It comes from a 2×2×1 mesh with each level broadened by a Gaussian of 0.1 eV, so edges are blurred and a wide band can show false dips. The colour scale is stretched at its low end, so that faint states show.

## The (001) face

The slab has 56 atoms in 1 repeat of the crystal, and as cut is 9.1 Å thick. No thicker one was run in DFT.

This is VASP's electrostatic energy of an electron, averaged over planes, on the slab's own zero. Each pair is a height above the slab's middle in Å and the energy in eV.

```
−11.49 4.192; −10.99 4.193; −10.49 4.193; −9.99 4.193; −9.49 4.193; −8.99 4.193; −8.49 4.194; −7.99 4.194; −7.49 4.193; −6.99 4.186; −6.49 4.147; −5.99 3.939; −5.49 2.888; −4.99 −0.716; −4.49 −2.232; −3.99 −3.158; −3.49 −9.528; −2.99 −8.884; −2.49 −3.408; −1.99 −1.097; −1.49 −8.294; −0.99 −11.589; −0.49 −3.235; 0.01 0.323; 0.51 −4.960; 1.01 −10.767; 1.51 −7.495; 2.01 −1.983; 2.51 −5.490; 3.01 −9.279; 3.51 −8.867; 4.01 −2.507; 4.51 −2.997; 5.01 −0.386; 5.51 3.044; 6.01 3.764; 6.51 3.897; 7.01 3.921; 7.51 3.925; 8.01 3.925; 8.51 3.925; 9.01 3.925; 9.51 3.925; 10.01 3.925; 10.51 3.925; 11.01 3.924; 11.51 3.924
```

The vacuum level, read 1.5 Å from the cell's edge, is 4.193 eV below the slab and 3.925 above it. It changes by 0.000 eV over the next 0.7 Å inward.

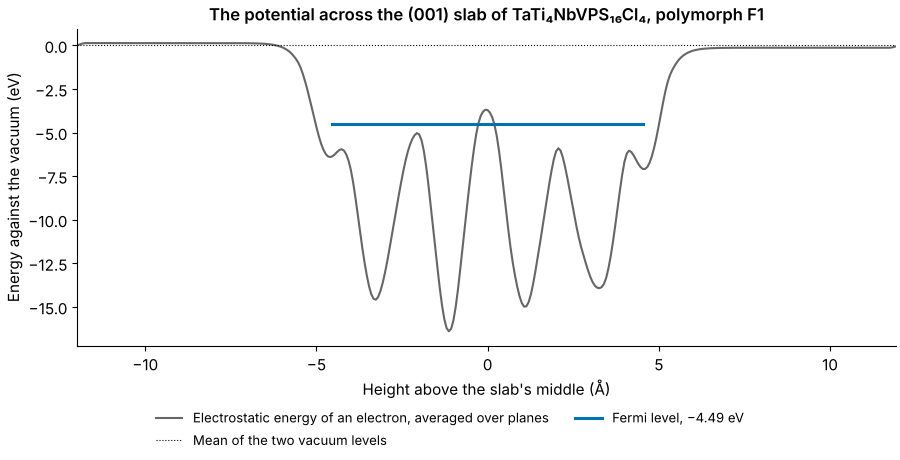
The potential across the (001) slab in r²SCAN+rVV10+U, with its Fermi level. The step at the cell's edge is the dipole correction.

At each point of the relaxation the driver returned the mean vacuum level and the held cores' mean potential, in eV.

| Point | Vacuum | Cores | Difference |
| --- | --- | --- | --- |
| 1 | 4.035 | −139.148 | 143.183 |
| 2 | 4.059 | −139.181 | 143.240 |

```
 E-fermi :  -0.4347     XC(G=0):  -4.4527     alpha+bet : -4.5368
```

The slab's Fermi level is −0.435 eV, so its work function is 4.63 and 4.36 eV below and above. The crystal has a gap and this slab has none, so the face's own states hold the Fermi level, and it gives no band edges.

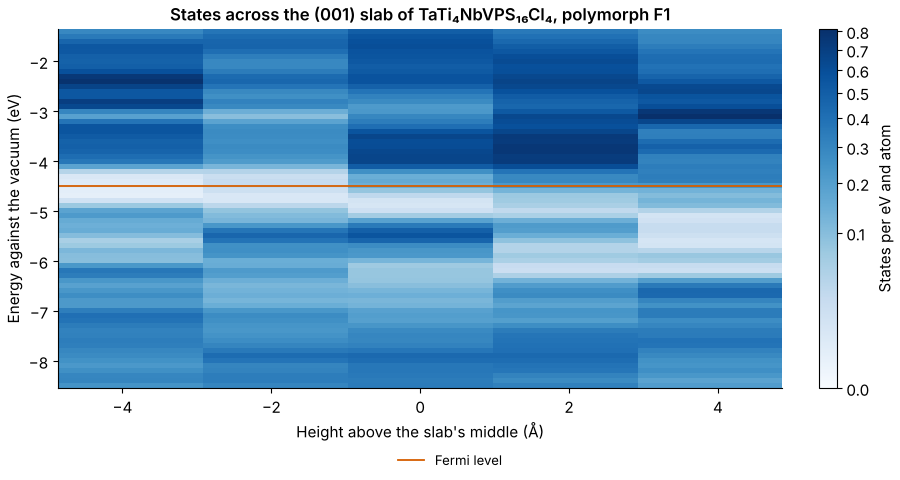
The density of states in slices across the (001) slab in r²SCAN+rVV10+U, counting only what lies within the atoms' spheres, with each atom shared between its two nearest slices. It comes from a 2×2×1 mesh with each level broadened by a Gaussian of 0.1 eV, so edges are blurred and a wide band can show false dips. The colour scale is stretched at its low end, so that faint states show.

## Limits

The faces are clean and in vacuum. Water, adsorbates or another termination add dipoles, which would move these levels. Spin–orbit coupling is left out, and would move an edge that lies on a heavy element. An edge that lies in a shell with a U moves with that U, whose own error isn't in the bar, and multiplets are left out. (2 0 −1) gives no band edges, since its slab has no gap, so the face's own states set the potential inside it. (001) gives no band edges, since its slab has no gap, so the face's own states set the potential inside it.
